# The statistical mechanics of Fe5Ni4O2F14

The nominal charges in Fe5Ni4O2F14 are Fe +2, Ni +2, O -2 and F -1. This works out the orderings within each of its polymorphs, which polymorph is lowest at each temperature, and whether it would split into other compounds. These energies come from a learned interatomic potential, not from DFT, and are for static structures at zero pressure. Heights are in meV per atom above the lowest state that the search found. A structure is given by its space group, its conventional cell in Å and degrees, and one atom of each site, with its Wyckoff position and fractional coordinates. Wave vectors and meshes refer to the primitive cell that was calculated, which isn't always the one printed. An atom's neighbours are those within 1.2 times the distance of its nearest, with each distance scaled by the two atoms' covalent radii, and any within the sum of those radii.

## Exchanges

The energy in eV to exchange two atoms and relax, from the cheapest to the dearest exchange tried:
In S1, in a cell of 50 atoms: O with F, 0.58 to 1.77; Fe with Ni, 0.04 to 0.22.
In S491, in a cell of 50 atoms: O with F, 0.30 to 1.29; Fe with Ni, 0.12 to 0.38.
In S720, in a cell of 50 atoms: O with F, 0.64 to 1.32; Fe with Ni, 0.06 to 0.56.

## Framework F1

Framework F1 was taken from state S1. In its cell of 50 atoms, O and F share sites and Fe and Ni share sites, which gives 1573537680 arrangements. With the shared sites taken as alike it has space group C2/m, and 4 symmetry operations map the cell on itself. 3592 distinct ones were relaxed. A lattice cluster expansion proposed most of them, by importance sampling, but every energy is the potential's own. In 370 the atoms left the framework as they relaxed.

At 300 K, kT = 0.02585 eV. For F1, the 10 largest terms g exp(−ΔE/kT), with ΔE in eV for the cell of 50 atoms above its lowest ordering, and g the number of arrangements that an ordering stands for:
9.618 × exp(−0.0500/0.02585) = 1.39
5.166 × exp(−0.0414/0.02585) = 1.042
1 × exp(−0.0000/0.02585) = 1
11.6 × exp(−0.0665/0.02585) = 0.8854
4 × exp(−0.0412/0.02585) = 0.8127
4 × exp(−0.0421/0.02585) = 0.7834
6.953 × exp(−0.0571/0.02585) = 0.7623
4 × exp(−0.0429/0.02585) = 0.7595
4 × exp(−0.0440/0.02585) = 0.7293
4 × exp(−0.0511/0.02585) = 0.5531
The other 3582 orderings add 29.25.
Z = 37.97, so F = −kT ln Z = -0.0940 eV for the cell, or -1.88 meV/atom. The mean ΔE is 0.0785 eV, so S = ln Z + ⟨ΔE⟩/kT = 3.637 + 3.038 = 6.674 k for the cell, against ln 1573537680 = 21.177 k for a random arrangement.

At 900 K, kT = 0.07756 eV. For F1, the 10 largest terms g exp(−ΔE/kT), with ΔE in eV for the cell of 50 atoms above its lowest ordering, and g the number of arrangements that an ordering stands for:
9.618 × exp(−0.0500/0.07756) = 5.048
11.6 × exp(−0.0665/0.07756) = 4.919
11.54 × exp(−0.0877/0.07756) = 3.723
57.73 × exp(−0.2137/0.07756) = 3.671
27.73 × exp(−0.1618/0.07756) = 3.44
10.95 × exp(−0.0906/0.07756) = 3.403
31.31 × exp(−0.1735/0.07756) = 3.343
6.953 × exp(−0.0571/0.07756) = 3.328
24.79 × exp(−0.1580/0.07756) = 3.232
127.6 × exp(−0.2894/0.07756) = 3.057
The other 3582 orderings add 758.9.
Z = 796.1, so F = −kT ln Z = -0.5180 eV for the cell, or -10.36 meV/atom. The mean ΔE is 0.2386 eV, so S = ln Z + ⟨ΔE⟩/kT = 6.680 + 3.077 = 9.757 k for the cell, against ln 1573537680 = 21.177 k for a random arrangement.

For F1 against temperature: the mean energy and the free energy of the arrangements (meV/atom above the lowest state, without vibrations), their entropy and heat capacity (k per atom), the lowest ordering's share, and the Warren–Cowley parameters of nearest shared sites (O-Fe, O-Ni, F-Fe, F-Ni), which are negative where unlike neighbours are commoner than by chance. Where the atoms' sizes differ much, that shell can miss the longer bonds, and since the parameters are normalised by the overall composition they can then pass their usual bounds. An ordering's symmetry copies count as arrangements here. A random arrangement's entropy is 0.424 k per atom.
100 K: E +0.2, F 0.0, S 0.034, C 0.136, lowest 75%, α 1.00 -0.74 -0.31 0.32; 8.8% rests on samples worth 5 independent ones
200 K: E +1.2, F -0.8, S 0.116, C 0.059, lowest 10%, α 1.00 -0.74 -0.24 0.23; 29% rests on samples worth 11 independent ones
300 K: E +1.6, F -1.9, S 0.133, C 0.035, lowest 2.6%, α 0.99 -0.73 -0.22 0.21; 31% rests on samples worth 24 independent ones
450 K: E +2.1, F -3.7, S 0.149, C 0.045, lowest 0.8%, α 0.95 -0.68 -0.20 0.18; 37% rests on samples worth 66 independent ones
600 K: E +2.7, F -5.7, S 0.164, C 0.059, lowest 0.4%, α 0.88 -0.59 -0.18 0.16; 47% rests on samples worth 154 independent ones
750 K: E +3.6, F -7.9, S 0.179, C 0.078, lowest 0.2%, α 0.80 -0.50 -0.17 0.14; 58% rests on samples worth 270 independent ones
900 K: E +4.8, F -10.4, S 0.195, C 0.101, lowest 0.1%, α 0.72 -0.41 -0.15 0.11; 67% rests on samples worth 399 independent ones
1050 K: E +6.2, F -13.0, S 0.212, C 0.116, lowest 0.1%, α 0.64 -0.32 -0.13 0.09; 75% rests on samples worth 526 independent ones
1200 K: E +7.7, F -15.8, S 0.228, C 0.118, lowest under 0.05%, α 0.56 -0.25 -0.11 0.07; 82% rests on samples worth 614 independent ones
1500 K: E +10.5, F -22.1, S 0.252, C 0.097, lowest under 0.05%, α 0.44 -0.15 -0.08 0.05; 90% rests on samples worth 622 independent ones
1800 K: E +12.7, F -28.8, S 0.268, C 0.076, lowest under 0.05%, α 0.36 -0.08 -0.07 0.03; 94% rests on samples worth 553 independent ones

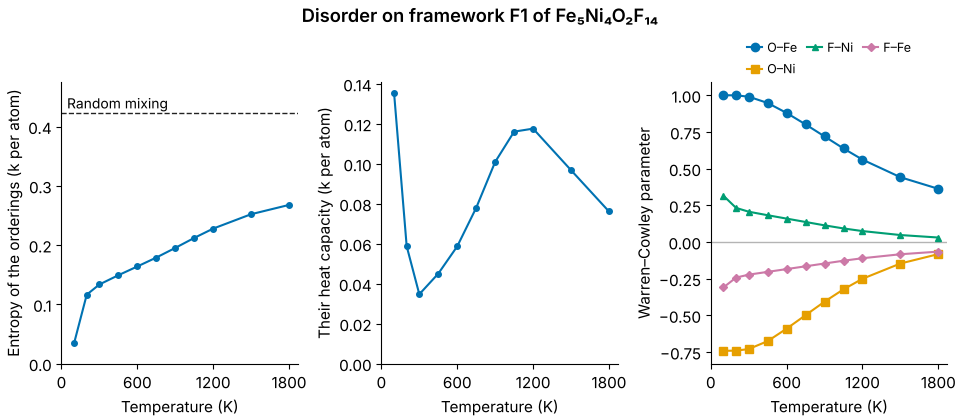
The orderings of framework F1 in equilibrium, without vibrations. Their entropy is 0.133 k per atom at 300 K and 0.195 at 900 K, against 0.424 for random mixing. A negative Warren–Cowley parameter means that unlike neighbours are commoner than by chance.

The lowest ordering of F1:
C2/m; a 37.243, b 3.083, c 4.962, α 90.0, β 92.2, γ 90.0
Fe 4i 0.063 0.500 0.018
Fe 4i 0.374 0.500 0.464
Fe 2c 0.000 0.000 0.500
Ni 4i 0.254 0.000 0.237
Ni 4i 0.186 0.500 0.055
O 4i 0.218 0.000 0.929
F 4i 0.347 0.000 0.267
F 4i 0.411 0.500 0.171
F 4i 0.278 0.000 0.609
F 4i 0.159 0.000 0.227
F 4i 0.036 0.000 0.207
F 4i 0.473 0.000 0.295
F 4i 0.402 0.000 0.666
Fe has 6 F at 2.00–2.09 Å; Ni has 6 O/F at 1.98–2.12 Å.
Volume 11.39 Å³/atom. Energy 0.0 meV/atom.

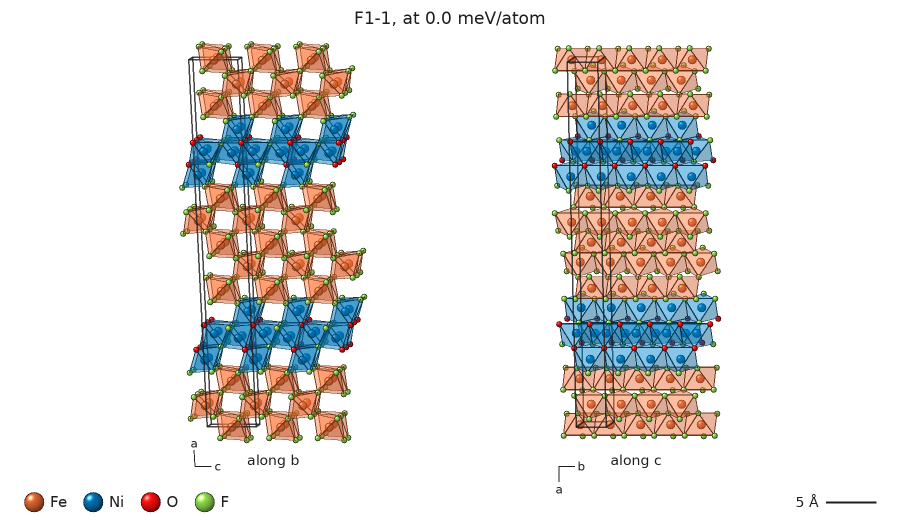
F1-1, at 0.0 meV/atom, seen along b (left) and along c (right), with its conventional cell outlined. Polyhedra are drawn round Fe and Ni.

The special quasirandom structure of F1, relaxed:
P1; a 5.854, b 5.886, c 18.700, α 96.6, β 91.2, γ 115.7
Fe 0.081 0.253 0.581
Fe 0.297 0.427 0.345
Fe 0.279 0.316 0.121
Fe 0.773 0.376 0.231
Fe 0.216 0.753 0.986
Fe 0.487 0.750 0.505
Fe 0.751 0.789 0.121
Fe 0.228 0.136 0.745
Fe 0.511 0.260 0.485
Fe 0.739 0.233 0.000
Ni 0.712 0.662 0.873
Ni 0.216 0.620 0.764
Ni 0.694 0.583 0.638
Ni 0.989 0.748 0.486
Ni 0.834 0.932 0.359
Ni 0.215 0.186 0.887
Ni 0.709 0.126 0.752
Ni 0.293 0.869 0.239
O 0.365 0.444 0.817
O 0.612 0.492 0.166
O 0.055 0.860 0.924
O 0.411 0.465 0.558
F 0.017 0.276 0.690
F 0.829 0.392 0.569
F 0.927 0.234 0.309
F 0.914 0.119 0.070
F 0.066 0.383 0.944
F 0.041 0.770 0.696
F 0.663 0.590 0.423
F 0.980 0.747 0.297
F 0.877 0.474 0.805
F 0.199 0.620 0.426
F 0.131 0.509 0.194
F 0.923 0.617 0.047
F 0.533 0.766 0.700
F 0.891 0.994 0.812
F 0.314 0.963 0.546
F 0.490 0.763 0.310
F 0.391 0.630 0.059
F 0.553 0.859 0.941
F 0.542 0.264 0.686
F 0.181 0.142 0.414
F 0.450 0.225 0.294
F 0.113 0.990 0.174
F 0.572 0.364 0.932
F 0.404 0.981 0.809
F 0.835 0.888 0.572
F 0.676 0.048 0.445
F 0.603 0.996 0.186
F 0.393 0.090 0.045
Fe has 4 to 6 O/F at 1.82–2.32 Å (uncounted ones from 2.17); Ni has 4 to 6 O/F at 1.94–2.31 Å (uncounted ones from 2.38).
Volume 11.50 Å³/atom. Energy +91.6 meV/atom.

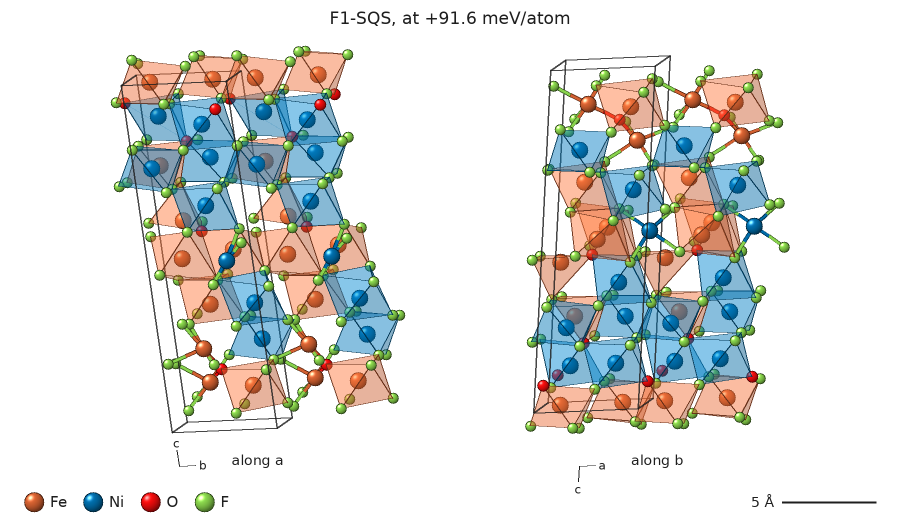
F1-SQS, at +91.6 meV/atom, seen along a (left) and along b (right), with its conventional cell outlined. Polyhedra are drawn round Fe and Ni where four to nine neighbours enclose it.

## Framework F2

Framework F2 was taken from state S491. In its cell of 50 atoms, O and F share sites and Fe and Ni share sites, which gives 1573537680 arrangements. With the shared sites taken as alike it has space group P-1, and 4 symmetry operations map the cell on itself. 1861 distinct ones were relaxed. A lattice cluster expansion proposed most of them, by importance sampling, but every energy is the potential's own. In 79 the atoms left the framework as they relaxed.

At 900 K, kT = 0.07756 eV. For F2, the 10 largest terms g exp(−ΔE/kT), with ΔE in eV for the cell of 50 atoms above its lowest ordering, and g the number of arrangements that an ordering stands for:
6.632e+04 × exp(−0.6222/0.07756) = 21.74
1.292e+04 × exp(−0.5559/0.07756) = 9.972
5252 × exp(−0.4907/0.07756) = 9.381
113.6 × exp(−0.2287/0.07756) = 5.951
2668 × exp(−0.4736/0.07756) = 5.944
2874 × exp(−0.4967/0.07756) = 4.751
1.314e+04 × exp(−0.6156/0.07756) = 4.688
1863 × exp(−0.4749/0.07756) = 4.085
2095 × exp(−0.4941/0.07756) = 3.583
1.093e+04 × exp(−0.6231/0.07756) = 3.542
The other 1851 orderings add 123.8.
Z = 197.4, so F = −kT ln Z = -0.4099 eV for the cell, or -8.20 meV/atom. The mean ΔE is 0.5748 eV, so S = ln Z + ⟨ΔE⟩/kT = 5.285 + 7.411 = 12.696 k for the cell, against ln 1573537680 = 21.177 k for a random arrangement.

The lowest ordering of F2:
P-1; a 5.764, b 5.822, c 9.206, α 88.3, β 79.6, γ 70.8
Fe 2i 0.578 0.130 0.626
Fe 2i 0.260 0.585 0.124
Fe 1g 0.000 0.500 0.500
Ni 2i 0.830 0.252 0.249
Ni 2i 0.762 0.976 0.011
O 2i 0.105 0.754 0.968
F 2i 0.692 0.792 0.511
F 2i 0.020 0.477 0.275
F 2i 0.336 0.007 0.766
F 2i 0.831 0.034 0.775
F 2i 0.575 0.752 0.987
F 2i 0.504 0.531 0.264
F 2i 0.798 0.255 0.472
Fe has 4 or 6 O/F at 1.91–2.16 Å; Ni has 6 O/F at 1.95–2.17 Å.
Volume 11.47 Å³/atom. Energy +8.7 meV/atom.

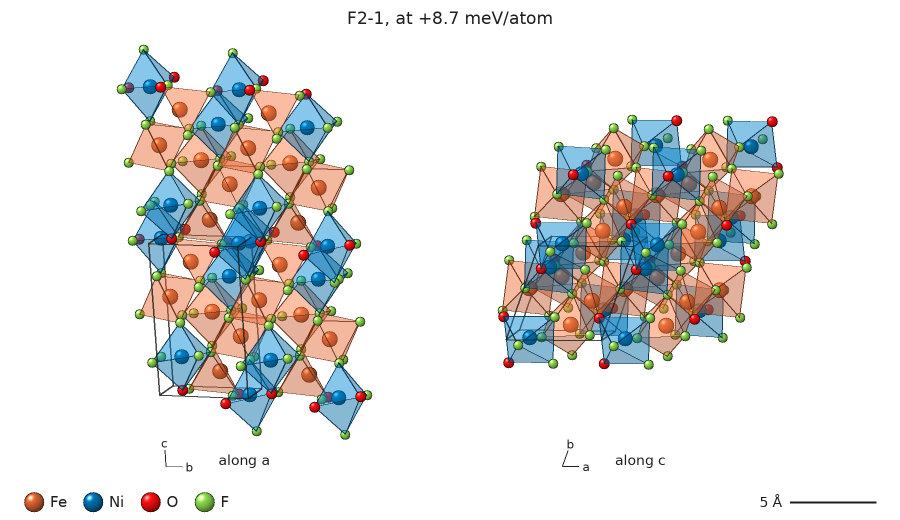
F2-1, at +8.7 meV/atom, seen along a (left) and along c (right), with its conventional cell outlined. Polyhedra are drawn round Fe and Ni.

The special quasirandom structure of F2, relaxed:
P1; a 6.694, b 9.387, c 9.925, α 70.6, β 77.1, γ 87.3
Fe 0.527 0.324 0.274
Fe 0.935 0.181 0.734
Fe 0.444 0.013 0.852
Fe 0.048 0.177 0.359
Fe 0.510 0.978 0.493
Fe 0.100 0.819 0.266
Fe 0.971 0.848 0.613
Fe 0.928 0.826 0.983
Fe 0.580 0.973 0.151
Fe 0.925 0.519 0.862
Ni 0.102 0.130 0.012
Ni 0.462 0.347 0.623
Ni 0.378 0.365 0.997
Ni 0.060 0.483 0.150
Ni 0.606 0.627 0.024
Ni 0.437 0.679 0.730
Ni 0.510 0.666 0.393
Ni 0.988 0.501 0.503
O 0.904 0.617 0.015
O 0.263 0.325 0.210
O 0.378 0.827 0.265
O 0.536 0.768 0.525
F 0.813 0.027 0.506
F 0.066 0.589 0.287
F 0.690 0.489 0.495
F 0.446 0.448 0.777
F 0.219 0.189 0.783
F 0.609 0.855 0.979
F 0.037 0.051 0.221
F 0.833 0.335 0.271
F 0.469 0.218 0.499
F 0.018 0.285 0.517
F 0.411 0.898 0.733
F 0.836 0.086 0.975
F 0.650 0.407 0.021
F 0.638 0.188 0.732
F 0.287 0.501 0.519
F 0.589 0.106 0.272
F 0.201 0.004 0.484
F 0.963 0.954 0.766
F 0.714 0.688 0.788
F 0.085 0.346 0.984
F 0.530 0.555 0.237
F 0.406 0.145 0.006
F 0.978 0.718 0.490
F 0.917 0.409 0.724
F 0.339 0.595 0.974
F 0.827 0.827 0.200
F 0.179 0.922 0.009
F 0.141 0.679 0.726
Fe has 2 to 6 O/F at 1.85–2.33 Å (uncounted ones from 2.14); Ni has 4 to 6 O/F at 1.90–2.21 Å (uncounted ones from 2.23).
Volume 11.46 Å³/atom. Energy +67.1 meV/atom.

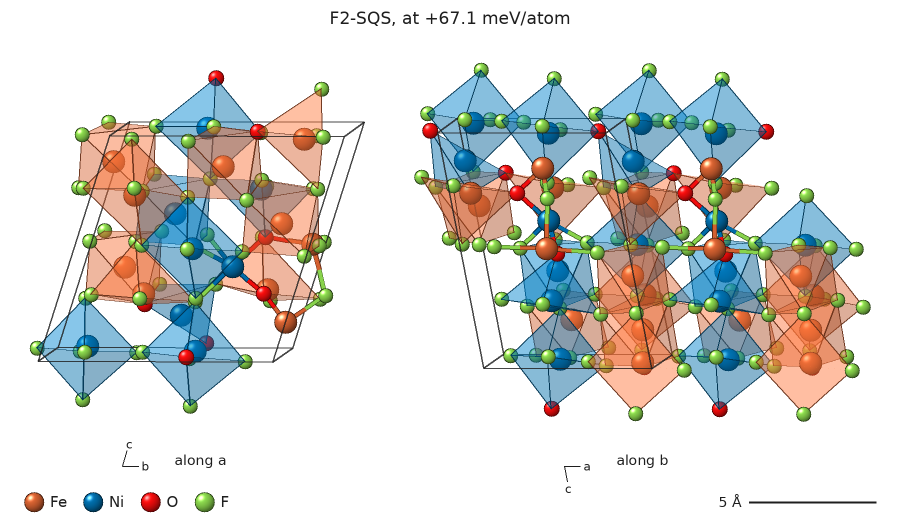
F2-SQS, at +67.1 meV/atom, seen along a (left) and along b (right), with its conventional cell outlined. Polyhedra are drawn round Fe and Ni where four to nine neighbours enclose it.

## Framework F3

Framework F3 was taken from state S720. In its cell of 50 atoms, Fe and Ni share sites, which gives 43758 arrangements. With the shared sites taken as alike it has space group P-1, and 4 symmetry operations map the cell on itself. 1032 distinct ones were relaxed. A lattice cluster expansion proposed most of them, by importance sampling, but every energy is the potential's own.

At 300 K, kT = 0.02585 eV. For F3, the 10 largest terms g exp(−ΔE/kT), with ΔE in eV for the cell of 50 atoms above its lowest ordering, and g the number of arrangements that an ordering stands for:
1 × exp(−0.0000/0.02585) = 1
4 × exp(−0.0481/0.02585) = 0.6211
4 × exp(−0.0505/0.02585) = 0.5682
4 × exp(−0.0600/0.02585) = 0.3935
4 × exp(−0.0636/0.02585) = 0.3423
2 × exp(−0.0524/0.02585) = 0.263
4 × exp(−0.0719/0.02585) = 0.2479
4 × exp(−0.0775/0.02585) = 0.2
4 × exp(−0.0795/0.02585) = 0.1847
4 × exp(−0.0806/0.02585) = 0.177
The other 1022 orderings add 2.771.
Z = 6.769, so F = −kT ln Z = -0.0494 eV for the cell, or -0.99 meV/atom. The mean ΔE is 0.0714 eV, so S = ln Z + ⟨ΔE⟩/kT = 1.912 + 2.764 = 4.676 k for the cell, against ln 43758 = 10.687 k for a random arrangement.

At 900 K, kT = 0.07756 eV. For F3, the 10 largest terms g exp(−ΔE/kT), with ΔE in eV for the cell of 50 atoms above its lowest ordering, and g the number of arrangements that an ordering stands for:
4 × exp(−0.0481/0.07756) = 2.15
4 × exp(−0.0505/0.07756) = 2.087
4 × exp(−0.0600/0.07756) = 1.847
4 × exp(−0.0636/0.07756) = 1.763
4 × exp(−0.0719/0.07756) = 1.583
4 × exp(−0.0775/0.07756) = 1.474
4 × exp(−0.0795/0.07756) = 1.435
4 × exp(−0.0806/0.07756) = 1.415
4 × exp(−0.0812/0.07756) = 1.404
4 × exp(−0.0823/0.07756) = 1.385
The other 1022 orderings add 81.73.
Z = 98.27, so F = −kT ln Z = -0.3558 eV for the cell, or -7.12 meV/atom. The mean ΔE is 0.1730 eV, so S = ln Z + ⟨ΔE⟩/kT = 4.588 + 2.231 = 6.819 k for the cell, against ln 43758 = 10.687 k for a random arrangement.

For F3 against temperature: the mean energy and the free energy of the arrangements (meV/atom above the lowest state, without vibrations), their entropy and heat capacity (k per atom), the lowest ordering's share, and the Warren–Cowley parameters of nearest shared sites (Fe-Ni), which are negative where unlike neighbours are commoner than by chance. Where the atoms' sizes differ much, that shell can miss the longer bonds, and since the parameters are normalised by the overall composition they can then pass their usual bounds. An ordering's symmetry copies count as arrangements here. A random arrangement's entropy is 0.214 k per atom.
100 K: E +17.0, F +17.0, S 0.006, C 0.032, lowest 96%, α 0.13
200 K: E +17.8, F +16.7, S 0.063, C 0.098, lowest 43%, α 0.02; 2.0% rests on samples worth 1 independent ones
300 K: E +18.4, F +16.0, S 0.094, C 0.055, lowest 15%, α -0.07; 4.6% rests on samples worth 3 independent ones
450 K: E +19.0, F +14.7, S 0.110, C 0.033, lowest 5.0%, α -0.13; 8.1% rests on samples worth 8 independent ones
600 K: E +19.4, F +13.2, S 0.119, C 0.033, lowest 2.5%, α -0.16; 12% rests on samples worth 16 independent ones
750 K: E +19.9, F +11.6, S 0.128, C 0.042, lowest 1.5%, α -0.18; 17% rests on samples worth 30 independent ones
900 K: E +20.5, F +9.9, S 0.136, C 0.052, lowest 1.0%, α -0.18; 24% rests on samples worth 53 independent ones
1050 K: E +21.2, F +8.1, S 0.145, C 0.060, lowest 0.7%, α -0.18; 31% rests on samples worth 84 independent ones
1200 K: E +22.0, F +6.1, S 0.153, C 0.064, lowest 0.5%, α -0.18; 38% rests on samples worth 119 independent ones
1500 K: E +23.7, F +2.0, S 0.168, C 0.064, lowest 0.3%, α -0.16; 51% rests on samples worth 181 independent ones
1800 K: E +25.2, F -2.5, S 0.179, C 0.057, lowest 0.2%, α -0.15; 61% rests on samples worth 227 independent ones

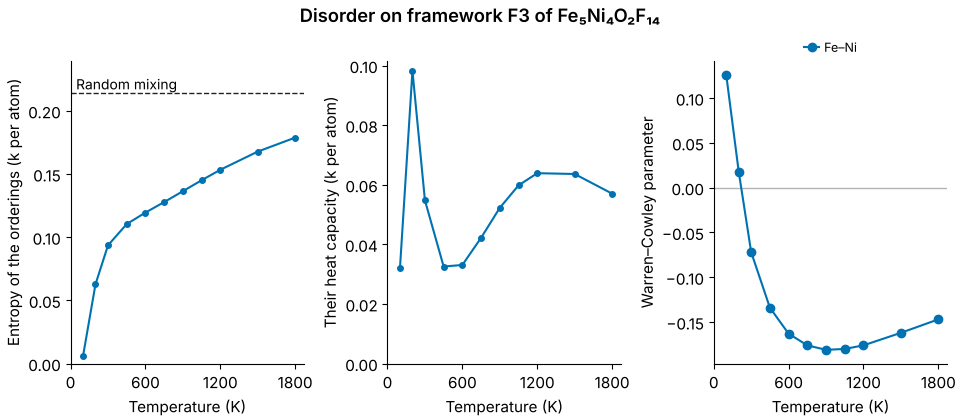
The orderings of framework F3 in equilibrium, without vibrations. Their entropy is 0.094 k per atom at 300 K and 0.136 at 900 K, against 0.214 for random mixing. A negative Warren–Cowley parameter means that unlike neighbours are commoner than by chance.

The lowest ordering of F3:
P-1; a 4.880, b 5.734, c 10.465, α 100.8, β 91.4, γ 90.0
Fe 2i 0.986 0.585 0.243
Fe 1b 0.000 0.000 0.500
Fe 1h 0.500 0.500 0.500
Fe 1a 0.000 0.000 0.000
Ni 2i 0.501 0.748 0.000
Ni 2i 0.497 0.091 0.255
O 2i 0.313 0.966 0.905
F 2i 0.285 0.181 0.417
F 2i 0.229 0.292 0.156
F 2i 0.211 0.680 0.417
F 2i 0.728 0.528 0.082
F 2i 0.289 0.605 0.672
F 2i 0.239 0.809 0.161
F 2i 0.768 0.890 0.333
Fe has 2 or 6 O/F at 1.83–2.15 Å; Ni has 6 O/F at 1.91–2.13 Å.
Volume 11.50 Å³/atom. Energy +17.0 meV/atom.

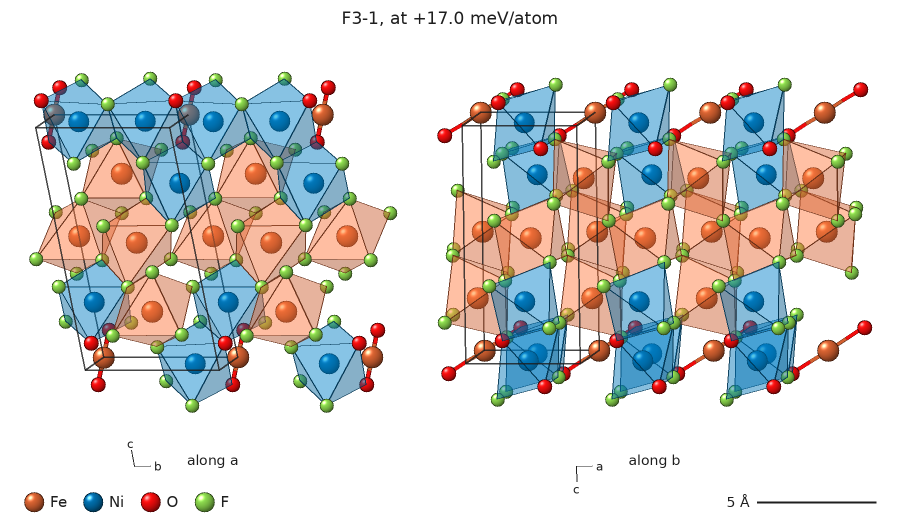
F3-1, at +17.0 meV/atom, seen along a (left) and along b (right), with its conventional cell outlined. Polyhedra are drawn round Fe and Ni where four to nine neighbours enclose it.

The special quasirandom structure of F3, relaxed:
P1; a 7.553, b 7.556, c 10.838, α 74.9, β 76.0, γ 80.0
Fe 0.627 0.117 0.997
Fe 0.251 0.249 0.499
Fe 0.862 0.391 0.003
Fe 0.160 0.674 0.257
Fe 0.338 0.827 0.741
Fe 0.164 0.178 0.245
Fe 0.668 0.167 0.260
Fe 0.494 0.479 0.008
Fe 0.335 0.321 0.755
Fe 0.838 0.330 0.739
Ni 0.665 0.680 0.250
Ni 0.249 0.749 0.500
Ni 0.010 0.015 0.991
Ni 0.836 0.821 0.750
Ni 0.121 0.628 0.000
Ni 0.750 0.750 0.500
Ni 0.382 0.867 0.999
Ni 0.750 0.249 0.500
O 0.192 0.869 0.904
O 0.311 0.625 0.098
O 0.682 0.377 0.895
O 0.811 0.136 0.092
F 0.026 0.751 0.419
F 0.172 0.974 0.138
F 0.252 0.022 0.414
F 0.580 0.853 0.096
F 0.917 0.643 0.907
F 0.246 0.477 0.587
F 0.474 0.750 0.579
F 0.315 0.529 0.853
F 0.104 0.823 0.662
F 0.432 0.213 0.160
F 0.675 0.884 0.336
F 0.065 0.270 0.852
F 0.395 0.677 0.339
F 0.829 0.616 0.662
F 0.536 0.243 0.422
F 0.672 0.468 0.168
F 0.749 0.530 0.417
F 0.077 0.370 0.092
F 0.420 0.130 0.912
F 0.753 0.969 0.583
F 0.967 0.251 0.579
F 0.836 0.026 0.844
F 0.603 0.319 0.661
F 0.933 0.720 0.152
F 0.170 0.390 0.339
F 0.569 0.791 0.842
F 0.898 0.175 0.339
F 0.329 0.111 0.662
Fe has 2 to 6 O/F at 1.84–2.22 Å (uncounted ones from 2.22); Ni has 2 or 6 O/F at 1.84–2.12 Å (uncounted ones from 2.15).
Volume 11.51 Å³/atom. Energy +37.6 meV/atom.

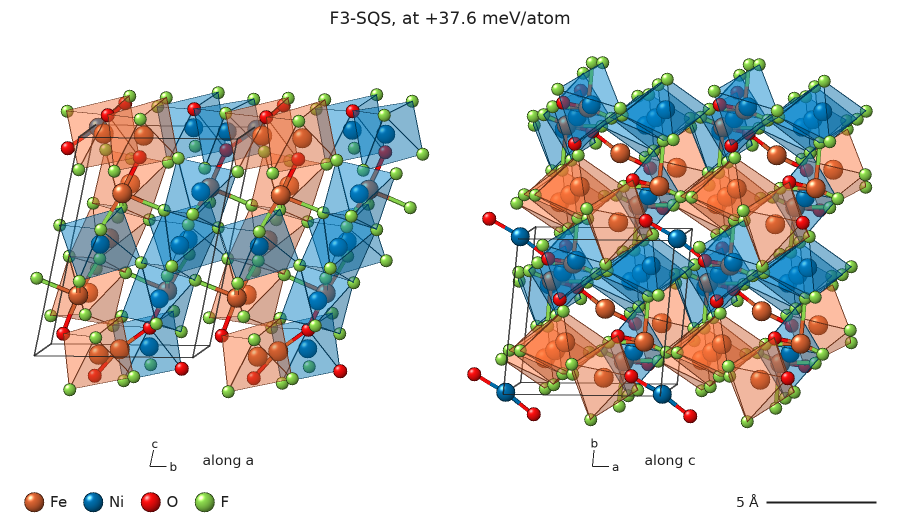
F3-SQS, at +37.6 meV/atom, seen along a (left) and along c (right), with its conventional cell outlined. Polyhedra are drawn round Fe and Ni where four to nine neighbours enclose it.

## Competing phases

221 phases of these elements were relaxed in the same potential. They are known or predicted structures, some with an element swapped. The lowest mixture of them with the composition Fe5Ni4O2F14, by shares of the atoms, with formation energies in eV per atom:
0.4800 of FeF2 (P42/mnm), -2.4681
0.3600 of NiF2 (P42/mnm), -2.2574
0.1400 of Fe2NiO4 (Imma), -1.6021
0.0200 of Ni (Fm-3m), 0.0000
The mixture's formation energy is -2.2216 and that of the lowest state of Fe5Ni4O2F14 is -2.1712 eV per atom, so the crystal lies 50.5 meV/atom above the mixture at 0 K, without zero-point energy. At 0 K in this potential, Fe5Ni4O2F14 is unstable against decomposition into FeF2, NiF2, Fe2NiO4 and Ni. A competing phase that the list lacks would raise that height.

Other phases, with the space group that each started in, its formation energy in eV per atom and its height in meV per atom above that mixture's plane:
FeNiF4 (P21/c) -2.362, +1
FeNi2F6 (P42/mnm) -2.325, +3
Fe2NiF6 (P42/mnm) -2.395, +3
NiF2 (Pbcn) -2.246, +11
Fe5NiO8 (R-3m) -1.630, +17
Fe10OF19 (Amm2) -2.420, +18
Ni (P63/mmc) 0.021, +21
FeF2 (Pbcn) -2.446, +22
Fe3O4 (Fd-3m) -1.669, +24
Fe3O4 (C2/c) -1.669, +24
FeNi8 (I4/mmm) -0.046, +24
Fe6OF11 (Amm2) -2.391, +27
Fe2O3 (R-3c) -1.718, +28
Fe6OF11 (Amm2) -2.382, +37
Fe6OF11 (C2) -2.381, +37
FeNi5 (Cmmm) -0.067, +38
FeNi7 (Fm-3m) -0.040, +39
NiO (Fm-3m) -1.203, +41
Fe3OF5 (C2/m) -2.327, +42
Fe3OF5 (P2/m) -2.326, +42
Fe3OF5 (Pmn21) -2.326, +43
Fe3OF5 (Cmmm) -2.324, +44
Fe2O3 (Ia-3) -1.697, +49
Fe4OF7 (Amm2) -2.342, +51
Fe4OF7 (Imm2) -2.340, +53
Fe3Ni13 (P-6m2) -0.064, +54
Fe4OF7 (Cm) -2.336, +58
FeNi3 (Pm-3m) -0.099, +59
Fe2OF3 (Pmn21) -2.260, +59
Fe2OF3 (Amm2) -2.259, +59
FeNi4 (I4/m) -0.063, +64
FeOF (P42/m) -2.103, +66
FeOF (Pmc21) -2.100, +68
FeOF (Pmn21) -2.097, +72
Fe2OF3 (Amm2) -2.246, +72
FeNi3 (I4/mmm) -0.083, +74
FeNi3 (Pmmn) -0.083, +75
Fe2O3 (Pbcn) -1.668, +77
Fe3O2F4 (Pmn21) -2.191, +77
Fe3O2F4 (Pmn21) -2.190, +78
Fe3O2F4 (P42/mnm) -2.189, +80
Fe3O2F4 (C2) -2.187, +81
Ni (Im-3m) 0.082, +82
FeF2 (P4/nbm) -2.383, +85
FeOF (I41/a) -2.082, +86
Fe3Ni8 (C2/m) -0.083, +89
Fe2NiO4 (Fd-3m) -1.513, +89
Fe6O5F7 (Pm) -2.129, +90
Fe4O3F5 (Imm2) -2.152, +91
Fe6O5F7 (C2) -2.126, +92
Fe4O3F5 (Amm2) -2.151, +92
Fe6O5F7 (P1) -2.123, +95
Fe6O5F7 (C2) -2.120, +99
Fe2Ni7 (P-31m) -0.042, +99
Fe3Ni7 (C2/m) -0.087, +102
Fe4O3F5 (Cm) -2.140, +103
Fe4O5 (Cmcm) -1.560, +103
NiO (P42/mmc) -1.135, +108
Ni6OF11 (Pm) -2.093, +115
Ni6OF11 (Amm2) -2.090, +117
Ni6OF11 (C2) -2.088, +119
Fe2Ni5 (C2/c) -0.055, +125
FeNi2 (I41/amd) -0.085, +126
Fe5O7 (C2/m) -1.586, +128
Fe7O3F9 (P1) -2.100, +130
FeF3 (R-3c) -2.567, +130
Ni17O18 (P-1) -1.145, +135
FeNi6O8 (Fm-3m) -1.228, +141
Fe5OF11 (P1) -2.382, +141
FeF3 (P321) -2.556, +142
Ni15O16 (Im-3m) -1.141, +143
Fe3Ni5 (Cmmm) -0.080, +157
FeF3 (Fd-3m) -2.540, +158
FeNi2O4 (Fd-3m) -1.345, +167
FeNi2O4 (Imma) -1.345, +167
FeNi2O4 (R-3m) -1.345, +167
Fe9O10 (P-1) -1.440, +169
Fe10O11 (P-1) -1.430, +174
Fe5OF11 (P1) -2.348, +175
Fe17O18 (P-1) -1.411, +176
Fe8O9 (P-1) -1.438, +176
Fe10O11 (P-1) -1.427, +177
Fe38O39 (P-1) -1.394, +177
Fe10O11 (P-1) -1.423, +181
FeO (Fm-3m) -1.376, +184
Fe6O7F5 (Pm) -1.933, +185
Fe6O7F5 (C2) -1.933, +186
Ni10O11 (P-1) -1.115, +189
Fe6O7F5 (C2) -1.929, +190
Fe7O8 (Fm-3m) -1.431, +190
Fe7O7F (P-6m2) -1.490, +191
Fe2Ni3 (C2/m) -0.061, +192
Fe3Ni4 (Immm) -0.075, +196
Ni9O10 (P-1) -1.108, +202
Fe13O19 (C2/m) -1.532, +202
Ni10O11 (P-1) -1.099, +204
Fe5O8 (P4332) -1.569, +204
Fe5Ni7 (C2/m) -0.058, +205
Fe4Ni5 (I4/mmm) -0.064, +217
Ni3OF5 (P2/m) -1.926, +232
Ni3OF5 (Amm2) -1.926, +232
Ni3OF5 (Pmn21) -1.926, +232
Ni3OF5 (Cm) -1.925, +233
FeO (P42/mmc) -1.326, +233
FeNi (P4/mmm) -0.080, +236
Fe4O5F3 (Amm2) -1.855, +239
Fe5O4F8 (Cmmm) -2.125, +239
Fe4O5F3 (Imm2) -1.851, +243
Fe4O5F3 (Cm) -1.851, +243
Fe5O8 (C2/m) -1.525, +248
Fe5O8 (R-3m) -1.522, +252
Fe3O4F2 (Pnnm) -1.796, +272
Ni5O6 (C2/m) -1.084, +273
Fe3O4F2 (P21/c) -1.787, +281
Fe3O4F2 (C2/m) -1.787, +282
Fe3O4F2 (P42/mnm) -1.783, +286
FeNi (R-3m) -0.014, +302
FeNiO3 (R-3) -1.313, +306
Fe5O8 (F-43m) -1.465, +309
Fe5O4F8 (F222) -2.049, +315
Fe5Ni4 (I4/mmm) -0.036, +315
Fe4Ni3 (P-1) -0.044, +317
FeNiO3 (R-3) -1.297, +322
Fe3Ni2 (P4/mmm) -0.045, +335
Fe7Ni5 (Cmmm) -0.014, +355
Fe2O3F (Pmn21) -1.660, +359
Fe6O7F6 (C2/m) -1.821, +364
Fe2O3F (C2) -1.650, +368
Fe2O3F (Imma) -1.650, +368
Fe5Ni3 (Cmmm) -0.022, +373
Ni3O4 (Fd-3m) -1.046, +375
Ni3O4 (I41/amd) -1.046, +375
Fe2O3F (Cmcm) -1.643, +376
Fe9Ni7 (Pm-3m) 0.023, +379
Fe2Ni (Cmcm) -0.010, +411
Fe7Ni3 (C2/m) -0.004, +438
Fe2O2F3 (C2/c) -1.902, +440
Fe5Ni2 (I4/mmm) -0.009, +443
Fe3O5F (Pmn21) -1.522, +446
Fe3O5F (P2/m) -1.522, +447
Fe2Ni (P-3m1) 0.030, +452
Fe3O5F (Amm2) -1.510, +458
Fe3O5F (P-1) -1.509, +460
Fe3Ni (Cmmm) -0.011, +463
Fe3Ni (P4/mmm) -0.005, +469
Fe3Ni (Fm-3m) 0.006, +480
FeNiF6 (R-3) -2.137, +482
Fe7Ni2 (P-3m1) 0.005, +496
Fe4Ni (Fmmm) -0.008, +498
Fe4O7F (Imm2) -1.440, +504
Fe13Ni3 (P4/mmm) -0.009, +505
Fe4O7F (Amm2) -1.438, +506
Fe4O7F (Cm) -1.437, +507
Ni2O3 (R-3c) -0.978, +514
Fe5Ni (Cmmm) -0.009, +517
Fe6O11F (Amm2) -1.394, +525
Ni2O3 (Ia-3) -0.958, +535
Fe6O11F (C2) -1.384, +535
Fe6O11F (Amm2) -1.383, +536
Fe7Ni (Im-3m) -0.011, +542
FeNi4O8 (C2/m) -1.032, +548
Fe8Ni (I4/mmm) -0.011, +551
Fe2F7 (P21) -2.195, +580
Fe15Ni (Pm-3m) -0.009, +584
Ni5O8 (C2/m) -0.927, +604
Fe (Im-3m) 0.000, +632
Fe (I4/mmm) 0.000, +632
Fe (Fmmm) 0.000, +632
Ni5O8 (F-43m) -0.891, +640
FeO2 (Pnma) -1.205, +664
Fe2F7 (C2/c) -2.108, +666
Fe2F7 (P21/c) -2.103, +671
FeO2 (Pm) -1.194, +675
FeO2 (I4/m) -1.194, +676
FeOF3 (P-1) -1.972, +683
NiOF2 (P-1) -1.599, +716
FeO2 (P-3m1) -1.141, +728
Fe8O17 (P1) -1.122, +772
Fe (Fm-3m) 0.152, +784
NiF3 (R-3) -1.729, +811
Ni15O28 (P-1) -0.803, +816
NiF3 (R-3c) -1.712, +828
NiF3 (Pnma) -1.705, +834
NiO2 (R-3m) -0.770, +888
NiO2 (P-3m1) -0.769, +889
NiO2 (C2/m) -0.769, +889
NiO2 (R-3m) -0.755, +904
FeF4 (I41/a) -1.921, +914
FeF4 (P21/c) -1.920, +915
NiO2F2 (C2/m) -1.280, +1069
FeO2F2 (P-3m1) -1.397, +1079
Ni2F7 (C2/c) -1.461, +1173
Ni2F7 (P21) -1.446, +1188
Ni2F7 (C2/c) -1.443, +1191
NiF4 (I41md) -1.292, +1417
NiF4 (I41/a) -1.289, +1420
FeF6 (C2/c) -1.316, +1677
FeF6 (Pnma) -1.158, +1835
Fe2F13 (P-1) -1.144, +1875
O2 (C2/m) 0.000, +2488
O2 (P41212) 0.001, +2488
O2F (P1) 0.054, +2841
OF (P1) 0.048, +2984
OF2 (Pnma) 0.077, +3164
OF3 (P1) 0.060, +3221
F2 (C2/c) 0.000, +3386
F2 (Cmce) 0.001, +3387
F2 (C2/m) 0.002, +3388

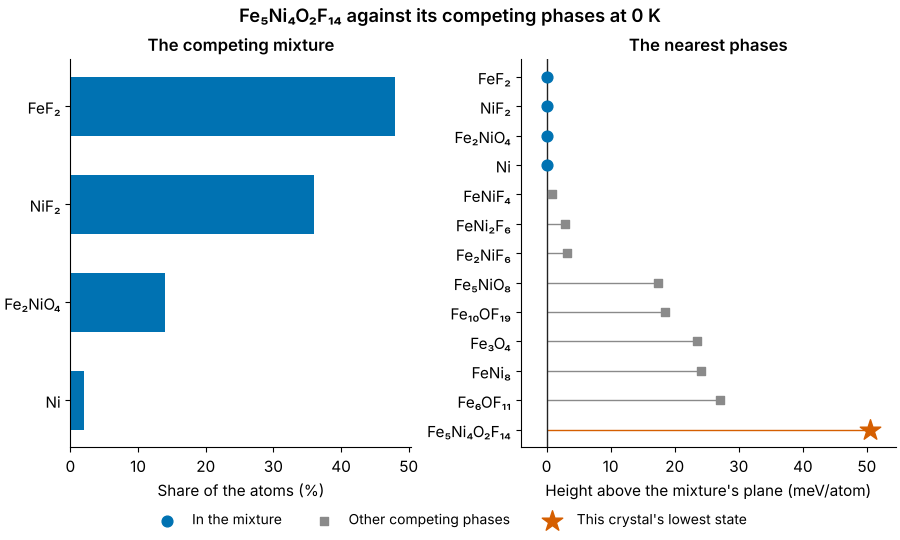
At 0 K the lowest state of Fe5Ni4O2F14 lies 50.5 meV/atom above the lowest mixture of the competing phases that were tried, which by shares of the atoms is 48% FeF2, 36% NiF2, 14% Fe2NiO4 and 2.0% Ni. On the right, the lowest form of each nearby phase is set against a plane through the mixture's energies.

## The polymorphs against temperature

A polymorph is one ordered structure, or one framework with all its orderings, and states of nearly the same structure count as one. Its free energy is its static energy, with the free energy of its own orderings if it has any, plus harmonic vibrations, which for a framework are interpolated between those of up to three orderings. The symmetry copies of a framework's lowest ordering don't count as entropy in it. Polymorphs don't mix: at each temperature the crystal takes the one of lowest free energy. The harmonic estimate flatters floppy frameworks, above all when hot, and knows nothing of melting. Orderings are worked out for only a few frameworks at most, so any other polymorph has no entropy of mixing, and its free energy is an upper bound.

The polymorphs in order of free energy at 300 K, with the space group (at a tolerance of its own, so it can differ from the other tables') and the volume in Å³/atom of the lowest state, and the energy in meV per atom above the products: static, and then the free energy at 100, 300, 600 and 900 K:
F1, C2/m, 11.39: +50.5; +48.9, +46.6, +41.6, +36.0 (orderings of one framework)
F2, P-1, 11.47: +59.2; +58.0, +56.8, +51.1, +40.8 (orderings of one framework)
F3, P-1, 11.50: +67.5; +64.9, +61.4, +54.0, +46.3 (orderings of one framework)
S1120, P1, 11.55: +69.8; +68.5, +67.8, +65.3, +62.8 (its lowest state is S973; vibrations borrowed from the most alike state)
S1371, P2, 11.55: +77.0; +73.6, +70.1, +63.9, +57.7 (soft modes, so its free energy is rough)
S1306, P1, 11.54: +75.6; +73.0, +70.3, +65.5, +60.8 (vibrations borrowed from the most alike state)
S1337, P1, 11.68: +76.4; +73.9, +71.5, +67.2, +62.9 (vibrations borrowed from the most alike state)
S1207, P1, 11.53: +73.4; +72.1, +71.7, +70.6, +69.6 (vibrations borrowed from the most alike state)
S1369, P2, 12.18: +77.0; +74.5, +71.7, +66.9, +62.2
S1374, P1, 11.54: +77.0; +74.8, +72.6, +68.6, +64.5 (vibrations borrowed from the most alike state)
S1405, P1, 11.55: +77.9; +75.3, +72.7, +67.9, +63.3 (vibrations borrowed from the most alike state)
S1390, P1, 11.41: +77.5; +75.3, +73.2, +69.3, +65.6
S1436, P2, 11.86: +79.2; +76.7, +73.4, +68.0, +62.7
S1569, P1, 11.67: +82.0; +78.7, +75.2, +68.9, +62.8 (vibrations borrowed from the most alike state; soft modes, so its free energy is rough)
S1768, P-1, 11.35: +85.9; +84.4, +83.1, +80.8, +78.6

Would Fe5Ni4O2F14 split into other compounds? At each temperature in K, its lowest polymorph, that polymorph's free energy in meV per atom above the products', so that it splits where this is positive, and the reaction:
0 (static): S1, +50.5; 2 Fe5Ni4O2F14 → 8 FeF2 + 6 NiF2 + Fe2NiO4 + Ni
100: F1, +48.9; 2 Fe5Ni4O2F14 → 8 FeF2 + 6 NiF2 + Fe2NiO4 + Ni
200: F1, +48.0; 2 Fe5Ni4O2F14 → 8 FeF2 + 6 NiF2 + Fe2NiO4 + Ni
300: F1, +46.6; 2 Fe5Ni4O2F14 → 8 FeF2 + 6 NiF2 + Fe2NiO4 + Ni
450: F1, +44.2; 2 Fe5Ni4O2F14 → 8 FeF2 + 6 NiF2 + Fe2NiO4 + Ni
600: F1, +41.6; 2 Fe5Ni4O2F14 → 8 FeF2 + 6 NiF2 + Fe2NiO4 + Ni
750: F1, +38.8; 2 Fe5Ni4O2F14 → 8 FeF2 + 6 NiF2 + Fe2NiO4 + Ni
900: F1, +36.0; 2 Fe5Ni4O2F14 → 7 FeF2 + 7 NiF2 + Fe3O4 + Ni

In this potential, at 100, 200, 300, 450, 600 and 750 K Fe5Ni4O2F14 is unstable, and would split into Fe2NiO4, FeF2, Ni and NiF2; at 900 K it is unstable, and would split into Fe3O4, FeF2, Ni and NiF2. The products are the lowest mixture of the competing phases at each temperature, as ordered harmonic solids or ideal gases at 1 bar. There are no liquids, so a temperature at which a gas appears is rough. They form no solid solutions, which flatters a hot crystal. Nothing here says how fast it would split.

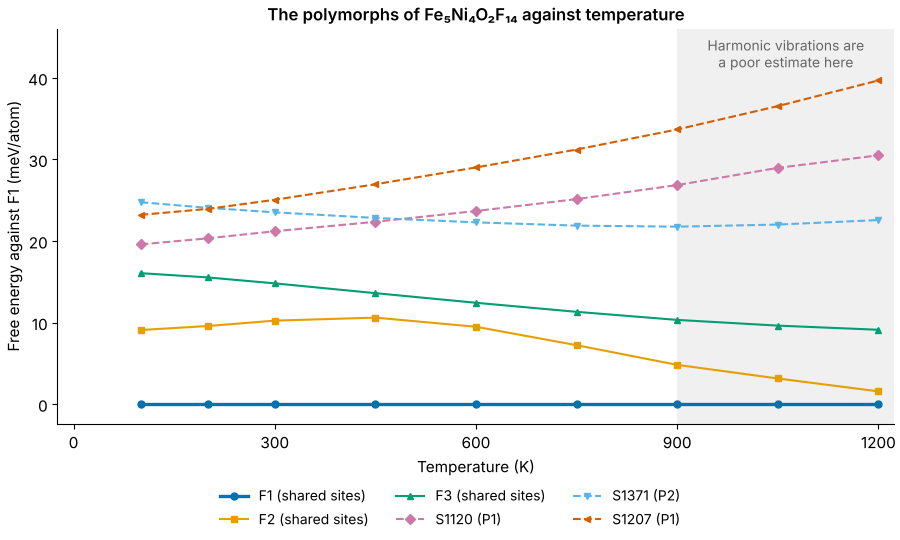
The free energies of the 6 polymorphs that come nearest to the lowest at some temperature up to 900 K, each with harmonic vibrations and any orderings of its own. The lowest is F1 from 100 to 900 K. The next is F2 at 300 K, 10.2 meV/atom higher, and F2 at 900 K, 4.8 meV/atom higher. Dashed lines are rough: S1371 owes much to soft modes, where the harmonic estimate is poor, and S1120 and S1207 have a like state's vibrations.

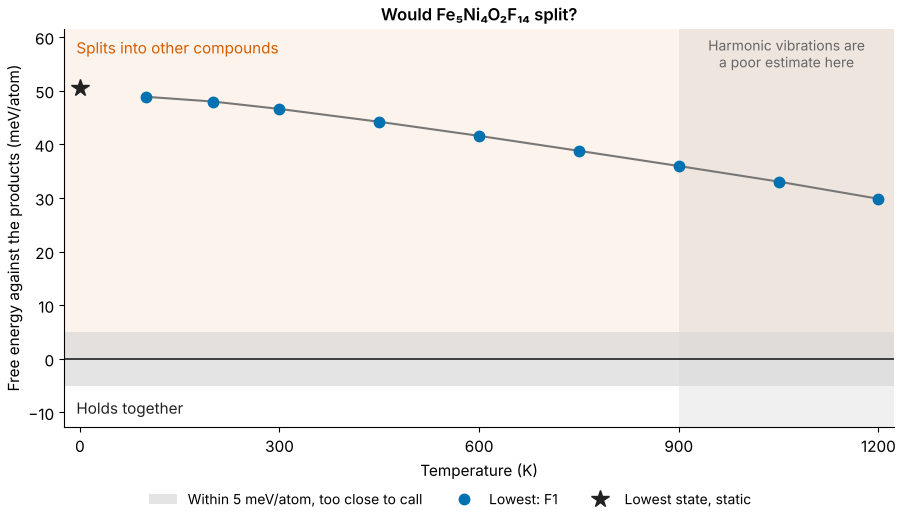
The free energy of the lowest polymorph against the lowest products at each temperature, in the learned potential with harmonic vibrations on both sides. It lies at +46.6 meV/atom at 300 K and +36.0 at 900 K. The products are Fe2NiO4, FeF2, Ni and NiF2 at 300 K, and Fe3O4, FeF2, Ni and NiF2 at 900 K. They form no solid solutions, and nothing is allowed to melt.
